# Isotope shifts of the vibrations: Mg5Zn4O2F14, polymorph F1

The nominal charges in Mg5Zn4O2F14 are Mg +2, Zn +2, O -2 and F -1.

The state of this polymorph that was run is F1-1.

The modes are from r²SCAN+rVV10, in our DFT code.

Changing an isotope changes the masses and leaves the force constants alone, so the shifts show which atoms each line belongs to. The dynamical matrix was built again from the force constants that were calculated for the vibrations at Γ, with each of the elements below in turn given another mass, and modes were paired by the overlap of their eigenvectors. A star marks a pair whose squared overlap is under 0.7, where the new mass mixes neighbouring modes and the shift means little. The masses are physical constants.

| Element | Usual mass (amu) | Substituted mass (amu) |
| --- | --- | --- |
| O | 15.999 | 17.999 |
| Mg | 24.305 | 25.983 |
| Zn | 65.380 | 67.925 |

| cm⁻¹ | Symmetry | O's share (%), and shift with ¹⁸O (cm⁻¹) | Mg's share (%), and shift with ²⁶Mg (cm⁻¹) | Zn's share (%), and shift with ⁶⁸Zn (cm⁻¹) |
| --- | --- | --- | --- | --- |
| 49.1 | A″ | 2, -0.07 | 12, -0.20 | 48, -0.46 |
| 49.8 | A′ | 5, -0.15 | 20, -0.33 | 34, -0.32 |
| 58.1 | A″ | 8, -0.29 | 19, -0.37 | 42, -0.47 |
| 78.9 | A′ | 1, -0.03 | 16, -0.44 | 34, -0.53 |
| 91.6 | A′ | 0, -0.01 | 3, -0.08 | 3, -0.05 |
| 95.1 | A″ | 3, -0.20 | 9, -0.30 | 62, -1.12 |
| 97.9 | A′ | 4, -0.24 | 20, -0.66 | 31, -0.58 |
| 103.5 | A″ | 7, -0.48 | 18, -0.64 | 48, -0.96 |
| 114.2 | A′ | 2, -0.15 | 12, -0.52 | 26, -0.59 |
| 116.9 | A′ | 1, -0.10 | 16, -0.60 | 23, -0.53 |
| 121.0 | A′ | 1, -0.09 | 7, -0.28 | 25, -0.61 |
| 122.0 | A″ | 4, -0.27 | 13, -0.52 | 59, -1.35 |
| 128.7 | A′ | 3, -0.27 | 6, -0.26 | 36, -0.85 |
| 148.7 | A″ | 0, 0.00 | 37, -1.85 | 15, -0.41 |
| 148.7 | A′ | 1, -0.06 | 4, -0.20 | 45, -1.25 |
| 177.3 | A′ | 2, -0.20 | 4, -0.25 | 45, -1.55 |
| 178.3 | A″ | 0, 0.00 | 45, -2.71 | 5, -0.17 |
| 188.6 | A′ | 0, -0.05 | 12, -0.77 | 37, -1.39 |
| 193.6 | A′ | 2, -0.19 | 12, -0.79 | 41, -1.49 |
| 197.5 | A′ | 1, -0.06 | 19, -1.28 | 22, -0.82 |
| 201.5 | A″ | 0, 0.00 | 52, -3.59 | 1, -0.04 |
| 202.5 | A′ | 1, -0.13 | 5, -0.34 | 28, -1.04 |
| 227.3 | A″ | 0, -0.01 | 4, -0.26 | 8, -0.36 |
| 227.7 | A′ | 1, -0.14 | 8, -0.62 | 29, -1.28 |
| 236.0 | A″ | 0, -0.02 | 0, -0.01 | 3, -0.14 |
| 236.3 | A′ | 1, -0.17 | 11, -0.85 | 37, -1.62 |
| 248.5 | A′ | 3, -0.42 | 13, -1.38 | 21, -1.10 |
| 251.2 | A′ | 0, -0.03 | 28, -2.10 | 6, -0.25 |
| 263.3 | A′ | 0, -0.04 | 26, -2.39 | 2, -0.12 |
| 267.2 | A′ | 1, -0.14 | 19, -1.89 | 20, -1.52 |
| 268.8 | A′ | 1, -0.14 | 8, -0.65 | 23, -0.65 |
| 278.6 | A″ | 0, -0.01 | 1, -0.12 | 10, -0.50 |
| 279.5 | A′ | 1, -0.16 | 19, -1.87 | 12, -0.65 |
| 288.0 | A″ | 0, 0.00 | 1, -0.07 | 1, -0.07 |
| 291.2 | A″ | 0, 0.00 | 1, -0.14 | 4, -0.22 |
| 294.0 | A′ | 0, -0.08 | 9, -0.78 | 7, -0.37 |
| 295.5 | A″ | 0, 0.00 | 2, -0.20 | 2, -0.13 |
| 298.4 | A″ | 0, 0.00 | 2, -0.22 | 0, -0.02 |
| 300.3 | A′ | 0, -0.05 | 16, -1.63 | 34, -1.81 |
| 312.3 | A″ | 0, -0.06 | 4, -0.46 | 14, -0.80 |
| 319.7 | A″ | 0, -0.04 | 6, -0.72 | 10, -0.58 |
| 334.1 | A′ | 0, -0.07 | 2, -0.28 | 7, -0.47 |
| 355.5 | A′ | 0, -0.01 | 44, -5.36 | 5, -0.31 |
| 362.8 | A′ | 1, -0.17 | 47, -5.78 | 4, -0.26 |
| 373.4 | A′ | 1, -0.16 | 36, -5.05 | 7, -0.46 |
| 385.5 | A′ | 3, -1.09 | 26, -6.19* | 10, -0.74 |
| 387.6 | A′ | 6, -1.22 | 34, -2.66* | 4, -0.30 |
| 393.9 | A′ | 1, -0.17 | 40, -4.61 | 4, -0.25 |
| 397.6 | A″ | 0, 0.00 | 59, -7.63 | 0, 0.00 |
| 404.5 | A″ | 0, 0.00 | 55, -7.15 | 0, 0.00 |
| 412.4 | A″ | 0, -0.01 | 50, -6.65 | 0, -0.01 |
| 413.0 | A′ | 7, -1.96 | 40, -8.02* | 6, -0.46 |
| 417.9 | A′ | 1, -0.34 | 66, -6.09* | 2, -0.12 |
| 418.5 | A″ | 0, -0.01 | 47, -6.34 | 0, -0.01 |
| 421.2 | A″ | 0, -0.01 | 45, -6.04 | 0, 0.00 |
| 423.9 | A′ | 9, -2.31 | 13, -1.61 | 7, -0.56 |
| 435.2 | A′ | 1, -0.30 | 29, -3.68 | 1, -0.08 |
| 447.0 | A′ | 0, -0.14 | 33, -4.58 | 0, -0.01 |
| 454.2 | A′ | 0, -0.06 | 32, -4.56 | 0, -0.02 |
| 460.2 | A′ | 0, -0.10 | 30, -4.45 | 0, -0.03 |
| 466.0 | A′ | 12, -4.21 | 22, -3.06 | 5, -0.43 |
| 479.1 | A″ | 83, -22.68 | 0, 0.00 | 15, -1.39 |
| 491.5 | A′ | 80, -22.20 | 0, -0.03 | 12, -1.13 |
| 503.3 | A′ | 9, -3.63 | 13, -2.32 | 3, -0.32 |
| 521.9 | A″ | 86, -25.67 | 0, 0.00 | 13, -1.23 |
| 525.2 | A′ | 13, 1.72* | 10, -1.56 | 2, -0.22 |
| 542.0 | A′ | 72, -29.32* | 7, -1.58 | 1, -0.13 |
| 548.3 | A′ | 10, -0.15 | 25, -3.76 | 0, -0.05 |
| 560.9 | A′ | 72, -23.04 | 1, -0.17 | 8, -0.84 |
| 576.9 | A′ | 13, -9.25* | 36, -6.89 | 2, -0.19 |
| 592.4 | A′ | 48, -9.52* | 19, -2.03* | 10, -1.07 |
| 598.5 | A′ | 2, -0.16 | 48, -10.39* | 1, -0.06 |

For a small change of mass, or a mode that the element dominates, and unless the mode mixes with a near one of its own symmetry, a shift is close to ω[√(1 − s(1 − m/m′)) − 1], where m and m′ are the two masses and s is the element's share of the kinetic energy. That is exact for a diatomic molecule, and for any mode to first order in the change of mass. For the mode at 522 cm⁻¹ (A″) with ¹⁸O that is 521.9 × [√(1 − 0.864 × 0.1111) − 1] = -25.69 cm⁻¹, against -25.67 from the whole matrix. The shifts are harmonic, and leave out the change of volume and the disorder of a mixture of isotopes.

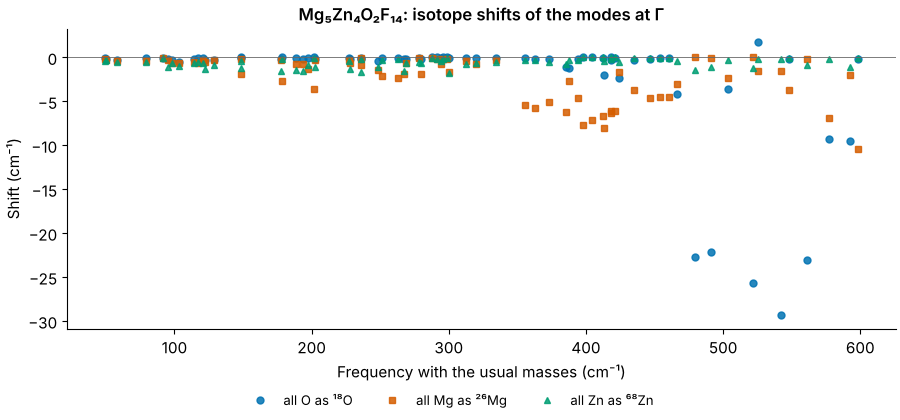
How far each real mode at Γ of polymorph F1 of Mg5Zn4O2F14 moves when all atoms of one element are given another isotope's mass.
